# Polymorphs under pressure: KRb3Ca6Au2F18, polymorph F1

DFT here is VASP in r²SCAN+rVV10.

The nominal charges in KRb3Ca6Au2F18 are K +1, Rb +1, Ca +2, Au +1 and F -1.

## The polymorphs of KRb3Ca6Au2F18 under pressure

Pressure favours the denser polymorph, since its free energy rises at a rate equal to its volume. All are counted from F1, which has the lowest free energy at 300 K among those calculated in DFT, though it need not have the lowest static energy. To first order, one that lies ΔF above it and differs in volume by ΔV overtakes it at P = −ΔF/ΔV, where one GPa times one Å³ is 6.2415 meV. The static energy ΔE gives a second estimate, without vibrations or the orderings' entropy.

No new runs are needed for this. A static energy is that of the polymorph's lowest state, as it was relaxed for the ranking in r²SCAN+rVV10, with no spin–orbit coupling, and a volume is the mean over its states by their shares at 300 K. The free energies are those of the polymorphs' ranking, which adds the learned potential's harmonic vibrations and the orderings' entropy to DFT's energies. A relaxation settles a volume only roughly, so a ΔV within a chosen 0.5%, here 0.08 Å³/atom, is taken to leave the crossing unresolved.

| polymorph | volume (Å³/atom) | ΔV (Å³/atom) | ΔF at 300 K (meV/atom) | static ΔE (meV/atom) | crossing at 300 K (GPa) | static crossing (GPa) |
| --- | --- | --- | --- | --- | --- | --- |
| F1 | 16.058 | 0.000 | 0.00 | 0.00 | — | — |
| S23 | 16.075 | +0.017 | +2.62 | +2.05 | unresolved | unresolved |
| S20 | 16.110 | +0.052 | +2.72 | +1.57 | unresolved | unresolved |
| S5 | 16.209 | +0.151 | +2.84 | +1.55 | none | none |
| F3 | 15.982 | -0.076 | +5.42 | +4.71 | unresolved | unresolved |
| F3-16 | 15.930 | -0.128 | +6.64 | +6.38 | 8.31 | 7.99 |
| S106 | 15.963 | -0.095 | +7.14 | +6.56 | above 10.7 | above 10.7 |
| S86 | 15.972 | -0.086 | +7.53 | +6.55 | above 10.7 | above 10.7 |
| S578 | 16.460 | +0.402 | +15.68 | +21.49 | none | none |
| S1015 | 16.744 | +0.686 | +20.23 | +27.49 | none | none |
| S1829 | 17.308 | +1.250 | +39.06 | +38.87 | none | none |

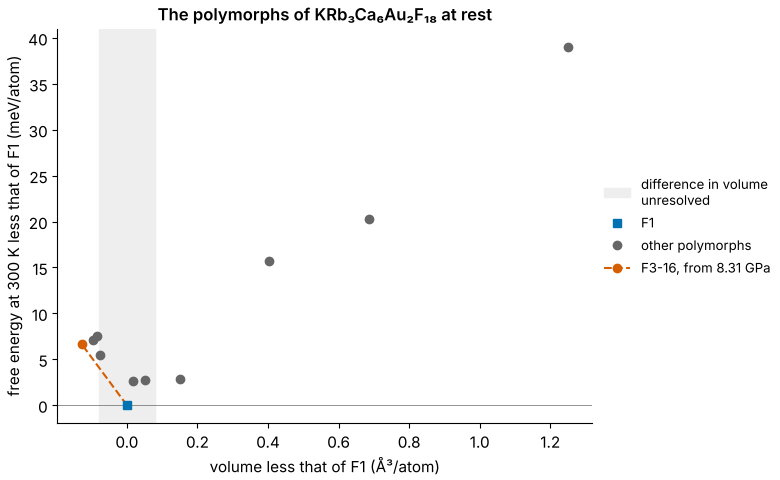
Each polymorph's free energy at 300 K against its static volume, both counted from those of F1. Pressure favours the points to the left. A dashed line leads to each polymorph that takes over, and its steepness is proportional to the pressure at which it does.

First order neglects that two polymorphs may compress differently, so it holds only at a pressure that is small beside the bulk modulus. That of F1's main ordering is 53.4 GPa, and the order is followed to a fifth of it, 10.7 GPa. At 300 K, F3-16 takes over from F1 at 6.64/(0.128 × 6.2415) = 8.31 GPa. Moving their difference in volume by 0.08 either way makes that 5.11 to above 10.7 GPa, and each meV per atom of error in their free energies moves it by 1.25 GPa. Allowing for a volume that is up to 0.08 Å³/atom smaller than calculated, S23, F3, S106 and S86 might overtake F1 below 8.31 GPa. Allowing for a volume that is up to 0.08 Å³/atom smaller than calculated, F3, S106 and S86 might overtake F3-16 below 10.7 GPa.

A takeover at over about a twelfth of the bulk modulus can be far off in first order, or not happen at all. The less dense polymorph is often the softer, so the difference in volume shrinks under pressure, which no range here covers.

### How far to trust it

The thermal terms are the learned potential's and harmonic, which is poor for a polymorph with soft modes, and nothing here measures their error. The volumes are static ones at rest, so thermal expansion is left out. Only polymorphs that were calculated in DFT are compared, so a denser one that is high at rest would be missed, and so would decomposition into other compounds.
